# The vibrations of K6CaPbSe4O12F2

The nominal charges in K6CaPbSe4O12F2 are K +1, Ca +2, Pb +2, Se +4, O -2 and F -1. These are the harmonic vibrations of its low states, in a learned interatomic potential.

## S1, at 0.0 meV/atom

Harmonic phonons, in a supercell of 104 atoms: the mean frequency is 8.39 THz and the highest 26.02 THz.
This small supercell only interpolates most wave vectors, so imaginary modes in it are weak evidence of instability. They came out at q = (0, 0.5, 0.5), 1.39i THz (its cell is too large to follow); q = (0.5, 0, 0), 1.15i THz (its cell is too large to follow); q = (0.5, 0, 0.5), 1.10i THz (its cell is too large to follow); q = (0, 0.5, 0), 0.82i THz (its cell is too large to follow).
On the mesh, 1.1% of the modes came out below 0.3i THz. Imaginary modes count as real in what follows.
The zero-point energy is 52.2 meV/atom. The vibrational free energy is 3.2 meV/atom at 300 K and -271.6 at 900 K, with entropies of 3.57 and 6.59 k per atom.

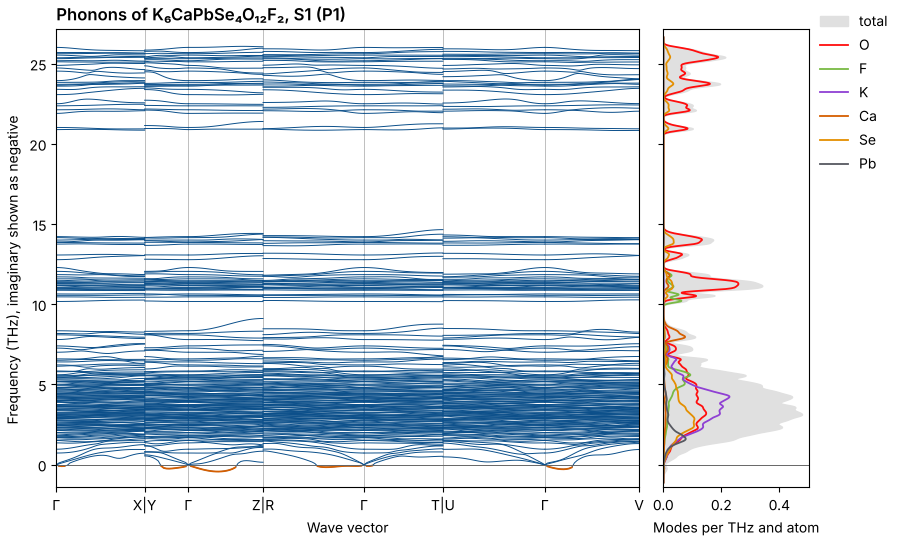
The phonon dispersion of S1, the lowest state, and its density of states by element, from finite displacements in a supercell of 832 atoms in the learned potential, with no splitting of longitudinal and transverse optical modes at Γ. A branch dips to 0.44i THz, but only where it is interpolated: at the wave vectors that the supercell holds, none is imaginary. The search's smaller supercell had given 1.39i THz at q = (0, 0.5, 0.5), which this one doesn't bear out. The top tenth of the frequency range, which ends near 26.1 THz, is 86% O by kinetic energy, and the lowest 15% of the modes are 29% K, 27% O, 22% Se and 18% Pb.

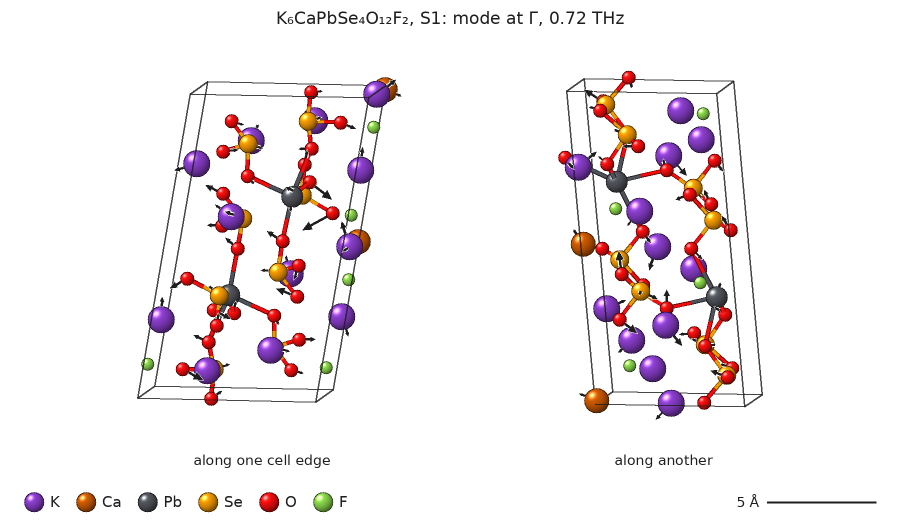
The lowest optical mode at Γ, in S1: 0.72 THz (24 cm⁻¹). By kinetic energy it is 42% O, 26% K and 24% Se. The arrows give the atoms' displacements, much enlarged and seen along two edges of the cell. Those under 15% of the largest are left out.

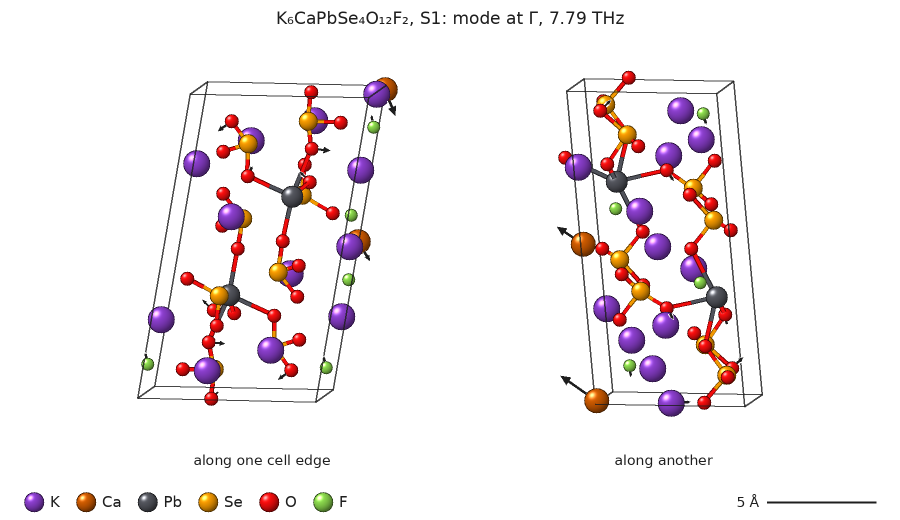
The mode at Γ in which Ca carries most of the motion, in S1: 7.79 THz (260 cm⁻¹). By kinetic energy it is 70% Ca and 18% O. The arrows give the atoms' displacements, much enlarged and seen along two edges of the cell. Those under 15% of the largest are left out.

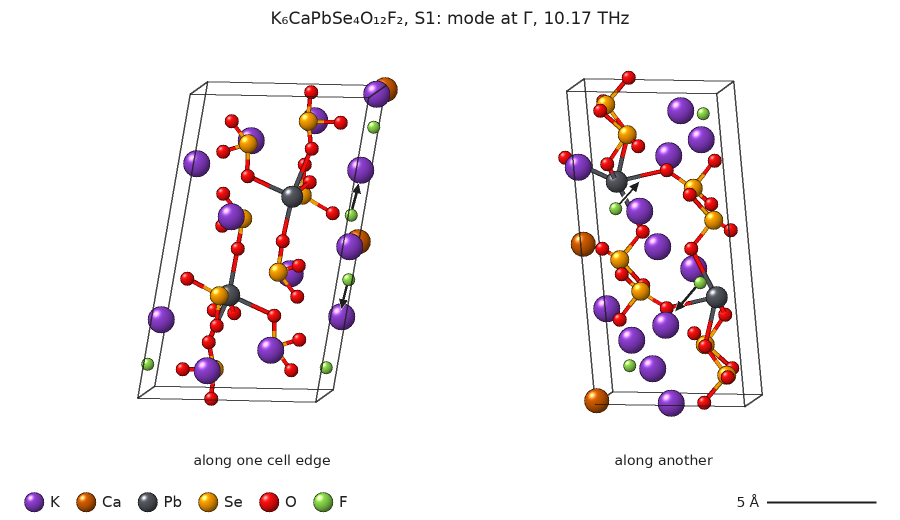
The mode at Γ in which F carries most of the motion, in S1: 10.17 THz (339 cm⁻¹). By kinetic energy it is 92% F. The arrows give the atoms' displacements, much enlarged and seen along two edges of the cell. Those under 15% of the largest are left out.

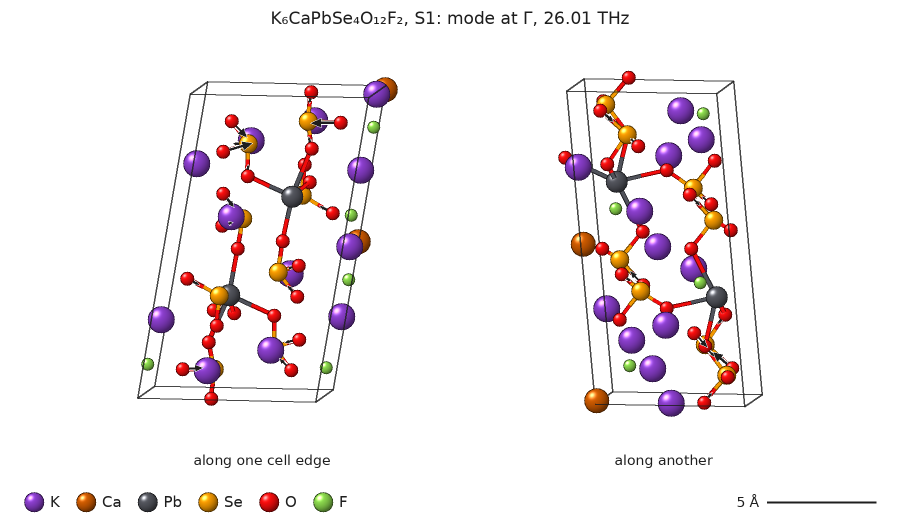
The highest mode at Γ, in S1: 26.01 THz (868 cm⁻¹). By kinetic energy it is 88% O and 12% Se. The arrows give the atoms' displacements, much enlarged and seen along two edges of the cell. Those under 15% of the largest are left out.

## S67, at +6.6 meV/atom

Harmonic phonons, in a supercell of 52 atoms: the mean frequency is 8.47 THz and the highest 26.63 THz.
This small supercell only interpolates most wave vectors, so imaginary modes in it are weak evidence of instability. They came out at q = (0.5, 0, 0.5), 0.96i THz; q = (0.5, 0.5, 0), 0.85i THz; q = (0.5, 0, 0), 0.60i THz.
On the mesh, 0.5% of the modes came out below 0.3i THz. Imaginary modes count as real in what follows.
The zero-point energy is 52.6 meV/atom. The vibrational free energy is 5.3 meV/atom at 300 K and -264.9 at 900 K, with entropies of 3.48 and 6.50 k per atom.

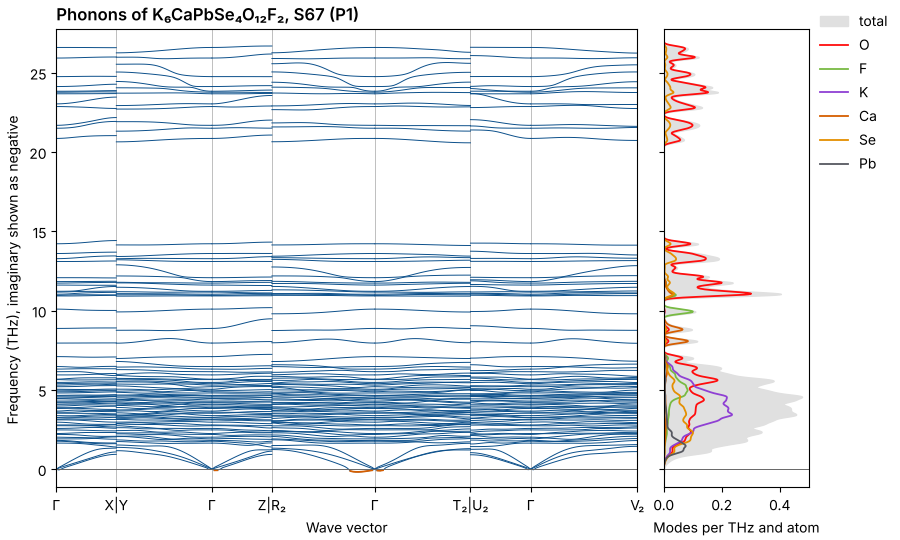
The phonon dispersion of S67, at +6.6 meV/atom, and its density of states by element, from finite displacements in a supercell of 416 atoms in the learned potential, with no splitting of longitudinal and transverse optical modes at Γ. A branch dips to 0.17i THz, but only where it is interpolated: at the wave vectors that the supercell holds, none is imaginary. The search's smaller supercell had given 0.96i THz at q = (0.5, 0, 0.5), which this one doesn't bear out. The top tenth of the frequency range, which ends near 26.7 THz, is 87% O by kinetic energy, and the lowest 15% of the modes are 28% Se, 25% O, 23% K and 19% Pb.

## S128, at +8.4 meV/atom

Harmonic phonons, in a supercell of 52 atoms: the mean frequency is 8.38 THz and the highest 26.65 THz.
This small supercell only interpolates most wave vectors, so imaginary modes in it are weak evidence of instability. They came out at q = (0, 0.5, 0.5), 1.92i THz; q = (0, 0.5, 0), 1.66i THz; q = (0.5, 0, 0.5), 1.36i THz; q = (0.5, 0, 0), 1.25i THz.
On the mesh, 1.8% of the modes came out below 0.3i THz. Imaginary modes count as real in what follows.
The zero-point energy is 52.2 meV/atom. The vibrational free energy is 2.8 meV/atom at 300 K and -272.8 at 900 K, with entropies of 3.59 and 6.61 k per atom.

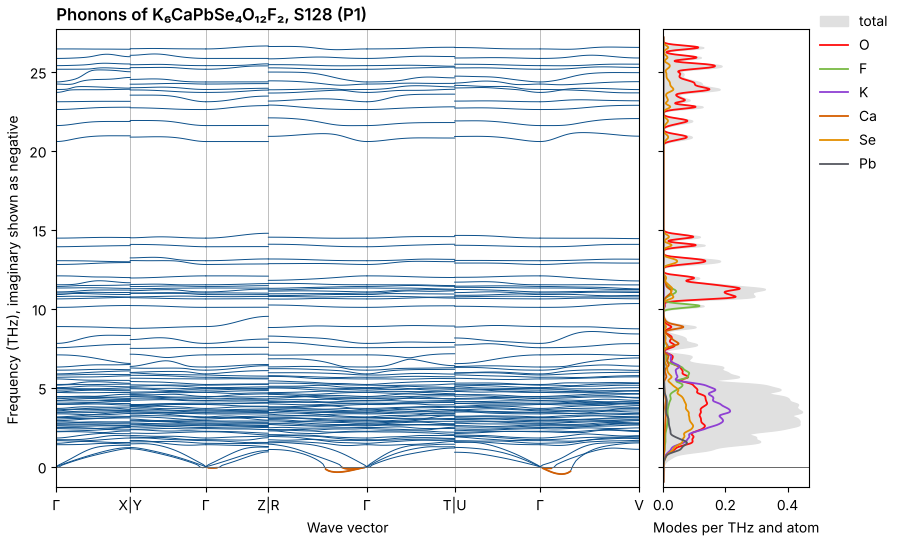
The phonon dispersion of S128, at +8.4 meV/atom, and its density of states by element, from finite displacements in a supercell of 832 atoms in the learned potential, with no splitting of longitudinal and transverse optical modes at Γ. A branch dips to 0.48i THz, but only where it is interpolated: at the wave vectors that the supercell holds, none is imaginary. The search's smaller supercell had given 1.92i THz at q = (0, 0.5, 0.5), which this one doesn't bear out. The top tenth of the frequency range, which ends near 26.6 THz, is 86% O by kinetic energy, and the lowest 15% of the modes are 30% O, 26% K, 22% Se and 18% Pb.
